# Powder patterns and thermal motion: Be6Si2SeCl24, polymorph F2

DFT here is VASP in r²SCAN+rVV10.

The nominal charges in Be6Si2SeCl24 are Be +2, Si +4, Se +4 and Cl -1.

The phonons here are calculated in the learned interatomic potential that was used for the structure search.

A powder pattern is how a laboratory would recognise the phase. The lines' places follow from the cell by Bragg's law, λ = 2d sin θ, and their strengths from the structure factor F = Σ f·exp(−2π² g·U·g)·exp(2πi g·r), summed over the atoms. Here g is the reciprocal vector of length 1/d, r an atom's place, U its tensor of mean square displacements, and f its scattering strength. For X-rays f starts at the atomic number and falls with sin θ/λ, and for neutrons it's a fixed length, which doesn't grow with the atomic number. Both come from standard tables for neutral, natural atoms. The wavelength is set to λ = 1.5406 Å (copper Kα₁) throughout.

Polymorph F2's values are those of ordering F2-1 (P1, 33 atoms) alone. It stands for 100% of the weight at 300 K, which is its own and that of any other orderings that weren't calculated and are assigned to it. It is periodic, so disorder among the sites isn't included.

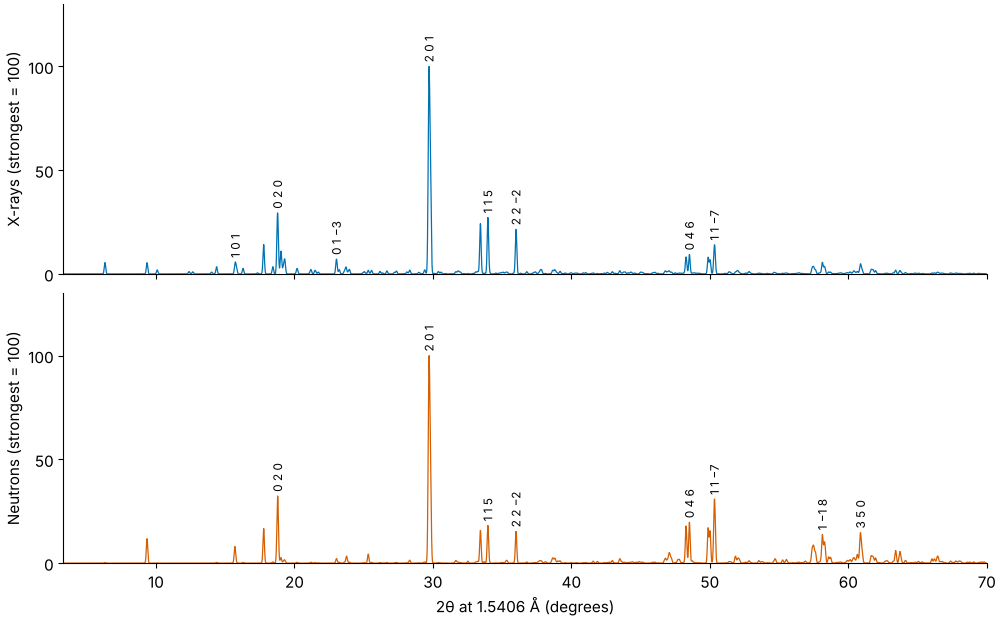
The calculated powder pattern of F2, for X-rays (top) and neutrons (bottom). Lines are given a full width of 0.12°, and some strong peaks are labelled, in the conventional cell of F2, by the reflection that adds the most at their top.

## Polymorph F2

DFT's static cell, in P1, has a = 6.129, b = 9.572 and c = 14.186 Å, with α = 77.1°, β = 87.6° and γ = 79.6°. The thermal strain comes from the learned potential's phonons in twelve strained cells. To first order it is the elastic compliance times Σ E·γ/V, where E is a mode's energy with its zero-point part, γ its Grüneisen tensor and V the volume. At 300 K that gives 1.90%, 2.57% and 1.01% along a, b and c. The cell then has a = 6.245, b = 9.818 and c = 14.329 Å, with α = 77.3°, β = 88.1° and γ = 80.3°, which is 5.9% larger in volume. The fractional coordinates are left as DFT's.

### Thermal motion

An atom of mass m has U = Σ E·e·e*/(m·ω²), averaged over the mesh's wave vectors and summed over the branches, where E is a mode's energy with its zero-point part and e the atom's part of its eigenvector. These come from the learned potential's harmonic phonons, on a mesh of 12×8×6. A finite mesh misses a little of the longest waves' motion. At 300 K the distinct sites have the following, in Å², with B = 8π²U for the mean.

| Element and Wyckoff letter | x | y | z | Least U | Middle | Greatest | Mean U | B |
| --- | --- | --- | --- | --- | --- | --- | --- | --- |
| Be a | 0.4190 | 0.5008 | 0.8847 | 0.0172 | 0.0316 | 0.0341 | 0.0276 | 2.18 |
| Be a | 0.2517 | 0.5004 | 0.7190 | 0.0173 | 0.0319 | 0.0334 | 0.0275 | 2.17 |
| Be a | 0.0832 | 0.4962 | 0.5513 | 0.0173 | 0.0300 | 0.0358 | 0.0277 | 2.19 |
| Be a | 0.9178 | 0.4951 | 0.3852 | 0.0173 | 0.0329 | 0.0337 | 0.0280 | 2.21 |
| Be a | 0.7543 | 0.4957 | 0.2182 | 0.0172 | 0.0319 | 0.0337 | 0.0276 | 2.18 |
| Be a | 0.5884 | 0.4970 | 0.0511 | 0.0172 | 0.0317 | 0.0343 | 0.0277 | 2.19 |
| Si a | 0.0740 | 0.9971 | 0.0389 | 0.0273 | 0.0279 | 0.0316 | 0.0289 | 2.28 |
| Si a | 0.4090 | 0.9948 | 0.3724 | 0.0256 | 0.0289 | 0.0317 | 0.0287 | 2.27 |
| Cl a | 0.5349 | 0.6587 | 0.9310 | 0.0215 | 0.0274 | 0.0456 | 0.0315 | 2.49 |
| Cl a | 0.4734 | 0.3375 | 0.0050 | 0.0239 | 0.0276 | 0.0478 | 0.0331 | 2.61 |
| Cl a | 0.0981 | 0.5498 | 0.8397 | 0.0220 | 0.0255 | 0.0441 | 0.0305 | 2.41 |
| Cl a | 0.5712 | 0.4508 | 0.7632 | 0.0230 | 0.0256 | 0.0540 | 0.0342 | 2.70 |
| Cl a | 0.1788 | 0.9190 | 0.7547 | 0.0340 | 0.0502 | 0.0599 | 0.0480 | 3.79 |
| Cl a | 0.8986 | 0.0459 | 0.1549 | 0.0287 | 0.0473 | 0.0588 | 0.0449 | 3.55 |
| Cl a | 0.6784 | 0.8320 | 0.6695 | 0.0295 | 0.0601 | 0.0655 | 0.0517 | 4.08 |
| Cl a | 0.0182 | 0.1707 | 0.9263 | 0.0294 | 0.0527 | 0.0576 | 0.0466 | 3.68 |
| Cl a | 0.1922 | 0.6579 | 0.5967 | 0.0230 | 0.0264 | 0.0518 | 0.0337 | 2.66 |
| Cl a | 0.1340 | 0.3373 | 0.6758 | 0.0218 | 0.0261 | 0.0422 | 0.0300 | 2.37 |
| Cl a | 0.7646 | 0.5506 | 0.5049 | 0.0228 | 0.0263 | 0.0470 | 0.0320 | 2.53 |
| Cl a | 0.2370 | 0.4400 | 0.4329 | 0.0224 | 0.0263 | 0.0527 | 0.0338 | 2.67 |
| Cl a | 0.3137 | 0.8219 | 0.3366 | 0.0280 | 0.0515 | 0.0555 | 0.0450 | 3.56 |
| Cl a | 0.7124 | 0.1786 | 0.5912 | 0.0326 | 0.0593 | 0.0705 | 0.0541 | 4.27 |
| Cl a | 0.2209 | 0.0416 | 0.4868 | 0.0289 | 0.0373 | 0.0568 | 0.0410 | 3.24 |
| Cl a | 0.5857 | 0.0576 | 0.8186 | 0.0246 | 0.0614 | 0.0683 | 0.0514 | 4.06 |
| Cl a | 0.8687 | 0.6559 | 0.2636 | 0.0232 | 0.0269 | 0.0472 | 0.0324 | 2.56 |
| Cl a | 0.8040 | 0.3356 | 0.3394 | 0.0223 | 0.0269 | 0.0495 | 0.0329 | 2.60 |
| Cl a | 0.4347 | 0.5489 | 0.1717 | 0.0230 | 0.0258 | 0.0523 | 0.0337 | 2.66 |
| Cl a | 0.9078 | 0.4433 | 0.0979 | 0.0222 | 0.0256 | 0.0492 | 0.0323 | 2.55 |
| Cl a | 0.9749 | 0.8241 | 0.0049 | 0.0291 | 0.0508 | 0.0577 | 0.0459 | 3.62 |
| Cl a | 0.3576 | 0.1695 | 0.2607 | 0.0295 | 0.0524 | 0.0578 | 0.0465 | 3.67 |
| Cl a | 0.4012 | 0.9486 | 0.0704 | 0.0283 | 0.0486 | 0.0581 | 0.0450 | 3.55 |
| Cl a | 0.7327 | 0.9468 | 0.4082 | 0.0282 | 0.0487 | 0.0577 | 0.0449 | 3.54 |
| Se a | 0.4700 | 0.0343 | 0.6825 | 0.0230 | 0.0276 | 0.0344 | 0.0283 | 2.24 |

| T (K) | Mean U of Be | Mean U of Si | Mean U of Cl | Mean U of Se |
| --- | --- | --- | --- | --- |
| 0 | 0.0057 | 0.0034 | 0.0049 | 0.0026 |
| 100 | 0.0115 | 0.0104 | 0.0142 | 0.0098 |
| 200 | 0.0194 | 0.0195 | 0.0268 | 0.0190 |
| 300 | 0.0277 | 0.0288 | 0.0398 | 0.0283 |
| 400 | 0.0362 | 0.0382 | 0.0529 | 0.0377 |
| 600 | 0.0534 | 0.0570 | 0.0791 | 0.0564 |
| 900 | 0.0795 | 0.0854 | 0.1184 | 0.0846 |

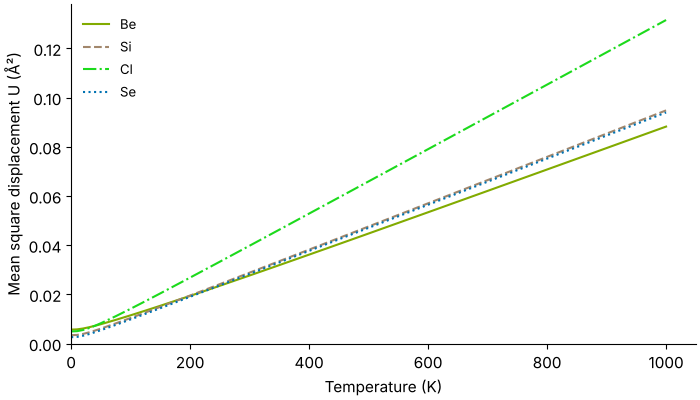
The harmonic mean square displacement along one direction in F2, averaged over directions and over each element's atoms. What remains at 0 K is zero-point motion.

### The strongest X-ray line, worked through

For 2 0 1, d = 3.0038 Å, so 2θ = 29.72° and sin θ/λ = 0.1665 per Å. Each element's sum is over its atoms in the calculated cell of 33, and holds their phases and thermal factors.

| Element | f (electrons) | Sum, real part | Imaginary part |
| --- | --- | --- | --- |
| Be | 2.31 | −0.022 | 0.004 |
| Si | 10.37 | 0.707 | 1.741 |
| Cl | 13.05 | 20.288 | −3.918 |
| Se | 28.42 | −0.671 | −0.650 |

Adding f times each sum gives |F| = 258.2 electrons. The line's strength is |F|² times the number of equivalent reflections, 2, times the Lorentz and polarisation factor (1 + cos²2θ)/(sin²θ·cos θ) = 27.6. Neutrons have the same form without the factor 1 + cos²2θ.

### Lines

From 2θ = 3.1° to 70°, 215 distinct reflections reach 1% of the strongest for X-rays or for neutrons. These are the 150 strongest. Reflections that overlap are listed apart.

| h k l | d (Å) | 2θ (°) | Equivalents | X-ray F (electrons) | X-ray strength (strongest = 100) | Neutron F (fm) | Neutron strength (strongest = 100) |
| --- | --- | --- | --- | --- | --- | --- | --- |
| 0 0 1 | 13.9796 | 6.32 | 2 | 19.8 | 14.0 | 3.8 | 0.8 |
| 0 1 0 | 9.4475 | 9.35 | 2 | 29.3 | 13.9 | 35.2 | 31.2 |
| 0 1 1 | 8.7596 | 10.09 | 2 | 18.8 | 4.9 | 3.5 | 0.3 |
| 0 1 −1 | 7.1413 | 12.38 | 2 | 17.8 | 2.9 | 2.1 | 0.1 |
| 0 0 2 | 6.9898 | 12.65 | 2 | 17.2 | 2.6 | 2.1 | 0.1 |
| 0 1 2 | 6.3125 | 14.02 | 2 | 17.9 | 2.3 | 3.0 | 0.1 |
| 1 0 0 | 6.1560 | 14.38 | 2 | 36.1 | 8.8 | 9.5 | 1.0 |
| 1 0 −1 | 5.6413 | 15.70 | 2 | 31.2 | 5.5 | 47.4 | 20.3 |
| 1 0 1 | 5.6267 | 15.74 | 2 | 40.2 | 9.1 | 11.9 | 1.3 |
| 1 1 0 | 5.5972 | 15.82 | 2 | 32.5 | 5.9 | 9.3 | 0.8 |
| 1 1 1 | 5.4369 | 16.29 | 2 | 36.1 | 6.8 | 10.4 | 0.9 |
| 1 1 −1 | 4.9849 | 17.78 | 2 | 90.8 | 36.2 | 79.0 | 44.2 |
| 1 −1 0 | 4.8077 | 18.44 | 2 | 44.7 | 8.1 | 15.5 | 1.6 |
| 0 2 0 | 4.7237 | 18.77 | 2 | 114.5 | 51.5 | 89.8 | 51.4 |
| −1 1 1 | 4.7135 | 18.81 | 2 | 86.4 | 29.2 | 80.9 | 41.5 |
| 1 1 2 | 4.6638 | 19.01 | 2 | 50.1 | 9.6 | 21.2 | 2.8 |
| 0 0 3 | 4.6599 | 19.03 | 2 | 69.7 | 18.6 | 26.8 | 4.4 |
| 1 0 −2 | 4.6279 | 19.16 | 2 | 32.5 | 4.0 | 10.9 | 0.7 |
| 1 0 2 | 4.6117 | 19.23 | 2 | 45.6 | 7.8 | 19.7 | 2.3 |
| 0 1 3 | 4.5935 | 19.31 | 2 | 64.3 | 15.3 | 22.9 | 3.2 |
| 1 −1 1 | 4.3959 | 20.18 | 2 | 43.7 | 6.5 | 14.7 | 1.2 |
| −1 1 2 | 4.1888 | 21.19 | 2 | 41.5 | 5.3 | 15.7 | 1.2 |
| 1 2 1 | 4.1352 | 21.47 | 2 | 31.8 | 3.0 | 10.5 | 0.5 |
| 1 1 −2 | 4.1240 | 21.53 | 2 | 27.2 | 2.2 | 7.3 | 0.3 |
| 1 2 0 | 4.0873 | 21.73 | 2 | 28.1 | 2.3 | 8.3 | 0.3 |
| 0 1 −3 | 3.8599 | 23.02 | 2 | 69.9 | 12.6 | 30.4 | 4.0 |
| 1 2 2 | 3.8536 | 23.06 | 2 | 51.4 | 6.8 | 22.7 | 2.2 |
| 1 1 3 | 3.8249 | 23.24 | 2 | 45.6 | 5.2 | 17.1 | 1.2 |
| 1 −1 2 | 3.7670 | 23.60 | 2 | 36.1 | 3.2 | 16.1 | 1.1 |
| 0 2 3 | 3.7492 | 23.71 | 2 | 54.6 | 7.2 | 18.5 | 1.4 |
| 1 2 −1 | 3.7406 | 23.77 | 2 | 29.1 | 2.0 | 44.8 | 8.1 |
| 1 0 −3 | 3.7218 | 23.89 | 2 | 29.3 | 2.0 | 9.8 | 0.4 |
| 1 0 3 | 3.7092 | 23.97 | 2 | 45.5 | 4.9 | 17.5 | 1.2 |
| −1 1 3 | 3.5532 | 25.04 | 2 | 36.1 | 2.8 | 13.6 | 0.7 |
| −1 2 1 | 3.5135 | 25.33 | 2 | 46.2 | 4.5 | 56.8 | 11.5 |
| 1 −2 0 | 3.4806 | 25.57 | 2 | 45.5 | 4.3 | 17.5 | 1.1 |
| 1 2 3 | 3.4015 | 26.18 | 2 | 40.0 | 3.1 | 15.9 | 0.8 |
| −1 2 2 | 3.3389 | 26.68 | 2 | 44.3 | 3.7 | 17.1 | 0.9 |
| 1 2 −2 | 3.2736 | 27.22 | 2 | 33.6 | 2.0 | 13.4 | 0.6 |
| 1 −2 1 | 3.2561 | 27.37 | 2 | 44.6 | 3.6 | 18.2 | 1.0 |
| 1 −1 3 | 3.1714 | 28.11 | 2 | 38.5 | 2.5 | 13.7 | 0.5 |
| 0 3 0 | 3.1492 | 28.32 | 2 | 27.8 | 1.3 | 31.6 | 2.9 |
| 1 1 4 | 3.1471 | 28.34 | 2 | 44.0 | 3.2 | 17.7 | 0.9 |
| 1 0 4 | 3.0347 | 29.41 | 2 | 40.0 | 2.5 | 16.1 | 0.7 |
| −1 2 3 | 3.0341 | 29.41 | 2 | 40.6 | 2.5 | 16.9 | 0.8 |
| 0 2 −3 | 3.0070 | 29.69 | 2 | 251.1 | 94.8 | 194.5 | 99.7 |
| 2 0 1 | 3.0038 | 29.72 | 2 | 258.2 | 100.0 | 195.0 | 100.0 |
| 1 3 2 | 3.0000 | 29.76 | 2 | 243.9 | 89.0 | 191.9 | 96.6 |
| −1 1 4 | 2.9927 | 29.83 | 2 | 249.9 | 93.0 | 193.6 | 97.9 |
| 1 2 4 | 2.9392 | 30.39 | 2 | 40.1 | 2.3 | 17.1 | 0.7 |
| 0 3 3 | 2.9199 | 30.59 | 2 | 39.9 | 2.2 | 11.6 | 0.3 |
| 1 3 −1 | 2.8272 | 31.62 | 2 | 26.5 | 0.9 | 30.4 | 2.2 |
| 1 3 3 | 2.8070 | 31.85 | 2 | 40.0 | 2.1 | 19.3 | 0.9 |
| 2 1 −2 | 2.7511 | 32.52 | 2 | 21.0 | 0.5 | 33.5 | 2.5 |
| 2 −1 1 | 2.7050 | 33.09 | 2 | 45.5 | 2.5 | 26.8 | 1.5 |
| −1 2 4 | 2.6940 | 33.23 | 2 | 49.4 | 2.9 | 32.7 | 2.3 |
| −1 3 1 | 2.6783 | 33.43 | 2 | 227.2 | 60.1 | 139.7 | 41.2 |
| 1 1 5 | 2.6370 | 33.97 | 2 | 246.4 | 68.3 | 152.8 | 47.8 |
| 1 0 5 | 2.5423 | 35.27 | 2 | 23.5 | 0.6 | 30.8 | 1.8 |
| 1 2 5 | 2.5375 | 35.34 | 2 | 15.5 | 0.2 | 33.1 | 2.1 |
| 2 2 −2 | 2.4925 | 36.00 | 2 | 230.9 | 52.8 | 147.0 | 39.8 |
| 1 2 −4 | 2.4419 | 36.78 | 2 | 42.2 | 1.7 | 18.5 | 0.6 |
| 0 1 6 | 2.3858 | 37.67 | 2 | 36.4 | 1.2 | 35.7 | 2.2 |
| 0 3 −3 | 2.3804 | 37.76 | 2 | 64.4 | 3.7 | 36.8 | 2.3 |
| 1 4 2 | 2.3750 | 37.85 | 2 | 61.0 | 3.3 | 33.4 | 1.9 |
| 1 −3 2 | 2.3275 | 38.65 | 2 | 47.9 | 1.9 | 43.7 | 3.1 |
| 2 −2 1 | 2.3255 | 38.69 | 2 | 31.6 | 0.8 | 35.8 | 2.1 |
| 0 4 3 | 2.3196 | 38.79 | 2 | 69.0 | 4.0 | 51.5 | 4.3 |
| −1 3 4 | 2.3167 | 38.84 | 2 | 33.1 | 0.9 | 39.4 | 2.5 |
| 1 −1 5 | 2.3061 | 39.03 | 2 | 20.9 | 0.4 | 32.8 | 1.7 |
| 0 2 6 | 2.2968 | 39.19 | 2 | 45.3 | 1.7 | 30.0 | 1.4 |
| 2 3 −2 | 2.1707 | 41.57 | 2 | 31.6 | 0.7 | 40.0 | 2.3 |
| 0 3 6 | 2.1042 | 42.95 | 2 | 55.8 | 2.1 | 47.8 | 3.1 |
| 1 3 −4 | 2.0797 | 43.48 | 2 | 67.1 | 2.9 | 49.3 | 3.2 |
| 2 4 1 | 2.0781 | 43.51 | 2 | 36.5 | 0.9 | 36.6 | 1.8 |
| 2 0 −5 | 2.0732 | 43.62 | 2 | 33.1 | 0.7 | 35.2 | 1.6 |
| 1 4 5 | 2.0181 | 44.88 | 2 | 10.5 | 0.1 | 39.1 | 1.9 |
| 0 4 −3 | 1.9434 | 46.70 | 2 | 36.6 | 0.7 | 42.9 | 2.1 |
| 3 −1 0 | 1.9400 | 46.79 | 2 | 52.1 | 1.5 | 48.2 | 2.7 |
| 1 5 2 | 1.9394 | 46.81 | 2 | 54.0 | 1.6 | 51.0 | 3.0 |
| −2 2 5 | 1.9343 | 46.94 | 2 | 59.3 | 1.9 | 56.5 | 3.7 |
| 0 2 −6 | 1.9299 | 47.05 | 2 | 48.2 | 1.3 | 71.3 | 5.8 |
| 3 1 3 | 1.9295 | 47.06 | 2 | 51.8 | 1.5 | 63.2 | 4.6 |
| 2 4 4 | 1.9268 | 47.13 | 2 | 41.3 | 0.9 | 74.3 | 6.3 |
| −1 1 7 | 1.9231 | 47.23 | 2 | 58.6 | 1.9 | 68.7 | 5.4 |
| 3 2 3 | 1.9058 | 47.68 | 2 | 13.5 | 0.1 | 56.8 | 3.6 |
| 1 0 −7 | 1.9016 | 47.79 | 2 | 40.5 | 0.9 | 62.7 | 4.4 |
| 2 −2 4 | 1.8835 | 48.28 | 2 | 196.0 | 19.7 | 206.6 | 46.8 |
| 3 0 3 | 1.8756 | 48.50 | 2 | 21.1 | 0.2 | 53.4 | 3.1 |
| 0 4 6 | 1.8746 | 48.52 | 2 | 214.4 | 23.3 | 212.7 | 49.1 |
| −1 2 7 | 1.8677 | 48.72 | 2 | 9.3 | 0.0 | 45.9 | 2.3 |
| 1 5 −1 | 1.8270 | 49.87 | 2 | 205.3 | 20.1 | 206.4 | 44.2 |
| −3 1 3 | 1.8222 | 50.01 | 2 | 186.1 | 16.4 | 196.0 | 39.7 |
| 3 3 3 | 1.8123 | 50.31 | 2 | 201.6 | 19.0 | 210.8 | 45.4 |
| 1 1 −7 | 1.8104 | 50.36 | 2 | 216.6 | 21.9 | 218.4 | 48.7 |
| 1 −3 5 | 1.7626 | 51.83 | 2 | 40.1 | 0.7 | 74.9 | 5.5 |
| 3 −1 3 | 1.7613 | 51.87 | 2 | 51.6 | 1.2 | 61.1 | 3.6 |
| −1 5 1 | 1.7583 | 51.96 | 2 | 63.5 | 1.8 | 26.9 | 0.7 |
| −2 4 2 | 1.7568 | 52.01 | 2 | 63.8 | 1.8 | 29.2 | 0.8 |
| 1 5 5 | 1.7561 | 52.03 | 2 | 46.7 | 0.9 | 68.5 | 4.5 |
| −1 3 7 | 1.7532 | 52.13 | 2 | 48.1 | 1.0 | 64.5 | 4.0 |
| −3 2 3 | 1.7102 | 53.54 | 2 | 34.1 | 0.5 | 56.4 | 2.9 |
| 3 4 3 | 1.6760 | 54.72 | 2 | 4.1 | 0.0 | 45.3 | 1.8 |
| 1 2 −7 | 1.6759 | 54.73 | 2 | 45.6 | 0.8 | 59.5 | 3.2 |
| 2 −3 4 | 1.6611 | 55.25 | 2 | 24.5 | 0.2 | 67.1 | 3.9 |
| 0 5 6 | 1.6537 | 55.52 | 2 | 45.6 | 0.8 | 71.2 | 4.4 |
| 2 5 −2 | 1.6181 | 56.86 | 2 | 17.8 | 0.1 | 46.2 | 1.8 |
| 1 −5 2 | 1.6047 | 57.38 | 2 | 125.0 | 5.4 | 129.1 | 13.8 |
| 3 −3 0 | 1.6026 | 57.46 | 2 | 128.2 | 5.7 | 126.4 | 13.2 |
| 0 6 3 | 1.6009 | 57.52 | 2 | 117.4 | 4.8 | 126.1 | 13.1 |
| −2 4 5 | 1.5981 | 57.63 | 2 | 115.2 | 4.6 | 123.6 | 12.5 |
| 0 1 9 | 1.5889 | 58.00 | 2 | 65.3 | 1.4 | 53.1 | 2.3 |
| 3 1 6 | 1.5858 | 58.12 | 2 | 139.6 | 6.6 | 144.2 | 16.9 |
| 1 −1 8 | 1.5857 | 58.13 | 2 | 144.5 | 7.0 | 150.8 | 18.4 |
| 2 4 7 | 1.5826 | 58.25 | 2 | 137.2 | 6.3 | 147.2 | 17.5 |
| 0 2 9 | 1.5809 | 58.32 | 2 | 122.7 | 5.0 | 140.8 | 16.0 |
| 0 6 0 | 1.5746 | 58.58 | 2 | 78.0 | 2.0 | 96.7 | 7.5 |
| −3 3 3 | 1.5712 | 58.72 | 2 | 78.5 | 2.0 | 94.0 | 7.1 |
| 3 0 6 | 1.5372 | 60.14 | 2 | 78.4 | 1.9 | 64.9 | 3.2 |
| 1 6 5 | 1.5332 | 60.32 | 2 | 27.8 | 0.2 | 46.8 | 1.7 |
| 0 3 9 | 1.5312 | 60.41 | 2 | 85.5 | 2.3 | 72.1 | 4.0 |
| −2 1 8 | 1.5286 | 60.52 | 2 | 39.7 | 0.5 | 47.2 | 1.7 |
| 1 3 −7 | 1.5260 | 60.63 | 2 | 59.2 | 1.1 | 68.9 | 3.6 |
| 4 2 2 | 1.5257 | 60.65 | 2 | 58.3 | 1.0 | 74.2 | 4.2 |
| 3 5 3 | 1.5250 | 60.68 | 2 | 42.2 | 0.5 | 66.4 | 3.3 |
| 2 0 −8 | 1.5219 | 60.81 | 2 | 54.5 | 0.9 | 77.8 | 4.6 |
| 2 4 −5 | 1.5209 | 60.86 | 2 | 116.3 | 4.1 | 133.8 | 13.5 |
| 3 5 0 | 1.5206 | 60.87 | 2 | 118.5 | 4.3 | 133.3 | 13.4 |
| 4 2 −1 | 1.5197 | 60.91 | 2 | 123.3 | 4.6 | 130.4 | 12.8 |
| 3 1 −6 | 1.5177 | 61.00 | 2 | 115.6 | 4.0 | 130.9 | 12.9 |
| 0 4 −6 | 1.5035 | 61.64 | 2 | 118.4 | 4.1 | 96.0 | 6.8 |
| 4 0 2 | 1.5019 | 61.71 | 2 | 94.9 | 2.7 | 81.0 | 4.9 |
| 2 6 4 | 1.5000 | 61.80 | 2 | 123.2 | 4.5 | 96.8 | 6.9 |
| −2 2 8 | 1.4963 | 61.97 | 2 | 117.1 | 4.0 | 94.3 | 6.6 |
| 4 3 2 | 1.4803 | 62.71 | 2 | 14.0 | 0.1 | 53.8 | 2.1 |
| 2 1 −8 | 1.4778 | 62.83 | 2 | 15.9 | 0.1 | 49.8 | 1.8 |
| 1 −2 8 | 1.4692 | 63.24 | 2 | 55.1 | 0.8 | 52.6 | 2.0 |
| 2 −4 4 | 1.4660 | 63.40 | 2 | 75.0 | 1.6 | 96.0 | 6.6 |
| 3 −3 3 | 1.4653 | 63.43 | 2 | 90.7 | 2.3 | 107.7 | 8.2 |
| 0 6 6 | 1.4599 | 63.69 | 2 | 88.6 | 2.2 | 104.3 | 7.7 |
| −1 5 7 | 1.4588 | 63.75 | 2 | 85.0 | 2.0 | 110.3 | 8.6 |
| 1 5 8 | 1.4513 | 64.11 | 2 | 68.2 | 1.3 | 61.4 | 2.6 |
| 2 6 −2 | 1.4136 | 66.04 | 2 | 63.7 | 1.0 | 89.8 | 5.4 |
| 4 0 −4 | 1.4103 | 66.21 | 2 | 73.1 | 1.4 | 89.0 | 5.3 |
| 4 4 2 | 1.4065 | 66.42 | 2 | 72.6 | 1.3 | 89.0 | 5.3 |
| 2 2 −8 | 1.4052 | 66.49 | 2 | 67.1 | 1.1 | 92.1 | 5.6 |
| 0 6 −3 | 1.4022 | 66.64 | 2 | 56.4 | 0.8 | 50.2 | 1.7 |
| 0 2 −9 | 1.3888 | 67.37 | 2 | 59.4 | 0.9 | 53.3 | 1.9 |
| 3 5 −3 | 1.3773 | 68.01 | 2 | 22.8 | 0.1 | 54.2 | 1.9 |
| 4 2 −4 | 1.3755 | 68.11 | 2 | 36.9 | 0.3 | 50.3 | 1.6 |

## Limits

As a test, six supercells were drawn from the harmonic phonons' own distribution of displacements, with zero-point motion. This is the rms force that the harmonic constants miss in them, as a share of the whole, at the first of 100, 300 and 600 K where it passes 40%. The test's supercell is smaller than the phonons', and has harmonic constants of its own. A large share need not shift an element's mean frequency much.

| T (K) | All atoms of F2 | Be | Si | Cl | Se |
| --- | --- | --- | --- | --- | --- |
| 300 | 35% | 27% | 28% | 39% | 42% |
| 600 | 50% | 38% | 37% | 56% | 54% |

Texture, absorption, anomalous scattering and diffuse scattering are left out. Each ordering is periodic, so lines that come only from its order would be weaker, broader or absent in a disordered sample. In F2 50% of the rms force at 600 K isn't harmonic, so its values at that temperature and above are rough. For Se in F2 42% of the rms force isn't harmonic at 300 K, so that element's motion is rough from there. No separate long-range electric term is added to the phonons, so the splitting of longitudinal from transverse optical modes is missing at Γ and rough near it.
